# Photoelasticity: Ba5Eu2Se4O16, polymorph S1

The nominal charges in Ba5Eu2Se4O16 are Ba +2, Eu +3, Se +4 and O -2.

The modes are from r²SCAN+rVV10 with a Hubbard U of 3.59 eV on Eu, and the response to a field from HSE06, in our DFT code. The log of the vibrations tells of the spins and the U.

A strain changes the refractive indices. The photoelastic tensor p is the slope of the inverse of ε∞ against the strain.

The relaxed cell was strained in each of the six ways, in both senses, with the atoms held at their fractional places. The stress in GPa, positive in tension, and the forces in eV/Å are from r²SCAN+rVV10 with a Hubbard U of 3.59 eV on Eu on a mesh of 4×4×3 k-points. ε∞ is from HSE06 on a mesh of 2×2×2. Shears are engineering strains, and tensors are listed as xx, yy, zz, yz, xz and xy. Our DFT code returned:

```
strain xx +1%
stress 2.0056 0.7173 0.5032 0.0000 0.0503 0.0000
ε∞ 3.387464 3.430121 3.156472 0.000000 0.083553 0.000000
O1 0.00846 0.00827 0.00312
O2 0.00907 -0.00372 -0.00991
O3 -0.00907 -0.00372 0.00991
O4 -0.00846 0.00827 -0.00312
O5 0.00773 0.01422 -0.01933
O6 0.06784 0.00885 0.06190
O7 -0.05118 0.00956 -0.05613
O8 -0.00553 0.01864 0.02325
O9 -0.06784 0.00885 -0.06190
O10 -0.00773 0.01422 0.01933
O11 0.00553 0.01864 -0.02325
O12 0.05118 0.00956 0.05613
O13 -0.43098 0.04539 0.05716
O14 0.43098 0.04539 -0.05716
O15 -0.43075 0.03983 0.07319
O16 0.43075 0.03983 -0.07319
O17 -0.32730 -0.07156 -0.08133
O18 0.32730 -0.07156 0.08133
O19 -0.34025 -0.06666 -0.09229
O20 0.34025 -0.06666 0.09229
O21 -0.00059 0.05486 -0.01419
O22 -0.00379 -0.05995 0.00860
O23 0.00379 -0.05995 -0.00860
O24 0.00059 0.05486 0.01419
O25 0.00289 0.05213 -0.00456
O26 -0.01416 -0.05712 0.00789
O27 0.01416 -0.05712 -0.00789
O28 -0.00289 0.05213 0.00456
O29 -0.01556 0.03586 0.02918
O30 0.01791 -0.03402 -0.04151
O31 0.01556 0.03586 -0.02918
O32 -0.01791 -0.03402 0.04151
Se1 0.38750 -0.00312 0.02650
Se2 -0.33182 0.02517 0.18142
Se3 0.35383 0.01798 -0.16622
Se4 -0.36975 0.00717 -0.00752
Se5 0.33182 0.02517 -0.18142
Se6 -0.38750 -0.00312 -0.02650
Se7 0.36975 0.00717 0.00752
Se8 -0.35383 0.01798 0.16622
Ba1 -0.00787 -0.00481 -0.00544
Ba2 0.00787 -0.00481 0.00544
Ba3 0.01506 -0.00615 0.01346
Ba4 -0.01506 -0.00615 -0.01346
Ba5 -0.00798 -0.00658 -0.01035
Ba6 0.00798 -0.00658 0.01035
Ba7 0.00727 -0.01235 0.00109
Ba8 -0.00727 -0.01235 -0.00109
Ba9 -0.00236 -0.01574 -0.00674
Ba10 0.00236 -0.01574 0.00674
Eu1 0.00697 0.00514 -0.01077
Eu2 -0.00697 0.00514 0.01077
Eu3 -0.00122 -0.00125 -0.01170
Eu4 0.00122 -0.00125 0.01170

strain xx -1%
stress -2.2009 -0.7419 -0.5435 0.0000 -0.0566 0.0000
ε∞ 3.401854 3.435125 3.178761 0.000000 0.082310 0.000000
O1 -0.01019 -0.00784 -0.00440
O2 -0.00854 0.00197 0.01002
O3 0.00854 0.00197 -0.01002
O4 0.01019 -0.00784 0.00440
O5 -0.00610 -0.01450 0.02046
O6 -0.06812 -0.00732 -0.06362
O7 0.05281 -0.01124 0.06169
O8 0.00440 -0.01935 -0.02424
O9 0.06812 -0.00732 0.06362
O10 0.00610 -0.01450 -0.02046
O11 -0.00440 -0.01935 0.02424
O12 -0.05281 -0.01124 -0.06169
O13 0.47738 -0.05248 -0.06808
O14 -0.47738 -0.05248 0.06808
O15 0.47570 -0.04357 -0.08792
O16 -0.47570 -0.04357 0.08792
O17 0.35958 0.08191 0.08994
O18 -0.35958 0.08191 -0.08994
O19 0.37299 0.07484 0.10341
O20 -0.37299 0.07484 -0.10341
O21 0.00136 -0.05445 0.01369
O22 0.00461 0.06045 -0.00971
O23 -0.00461 0.06045 0.00971
O24 -0.00136 -0.05445 -0.01369
O25 -0.00130 -0.05156 0.00300
O26 0.01570 0.05627 -0.00724
O27 -0.01570 0.05627 0.00724
O28 0.00130 -0.05156 -0.00300
O29 0.01680 -0.04217 -0.03059
O30 -0.01840 0.04010 0.04738
O31 -0.01680 -0.04217 0.03059
O32 0.01840 0.04010 -0.04738
Se1 -0.42051 -0.00650 -0.03425
Se2 0.37339 -0.02271 -0.19938
Se3 -0.39589 -0.01055 0.17830
Se4 0.40238 -0.01854 0.01249
Se5 -0.37339 -0.02271 0.19938
Se6 0.42051 -0.00650 0.03425
Se7 -0.40238 -0.01854 -0.01249
Se8 0.39589 -0.01055 -0.17830
Ba1 0.00748 0.00559 0.00826
Ba2 -0.00748 0.00559 -0.00826
Ba3 -0.01807 0.00677 -0.01299
Ba4 0.01807 0.00677 0.01299
Ba5 0.00748 0.00688 0.00894
Ba6 -0.00748 0.00688 -0.00894
Ba7 -0.00672 0.01471 -0.00045
Ba8 0.00672 0.01471 0.00045
Ba9 0.00495 0.01649 0.00567
Ba10 -0.00495 0.01649 -0.00567
Eu1 -0.00526 -0.00502 0.00857
Eu2 0.00526 -0.00502 -0.00857
Eu3 0.00118 0.00183 0.01301
Eu4 -0.00118 0.00183 -0.01301

strain yy +1%
stress 0.7084 2.1525 0.4759 0.0000 -0.0062 0.0000
ε∞ 3.392235 3.425467 3.156874 0.000000 0.083024 0.000000
O1 -0.01987 0.01967 -0.00499
O2 -0.01438 -0.00425 -0.01214
O3 0.01438 -0.00425 0.01214
O4 0.01987 0.01967 0.00499
O5 0.00111 -0.00814 -0.04199
O6 -0.00464 0.01728 0.03850
O7 0.01132 0.01502 -0.03100
O8 -0.00257 0.00007 0.03752
O9 0.00464 0.01728 -0.03850
O10 -0.00111 -0.00814 0.04199
O11 0.00257 0.00007 -0.03752
O12 -0.01132 0.01502 0.03100
O13 -0.03528 0.01925 -0.01358
O14 0.03528 0.01925 0.01358
O15 -0.02906 0.01534 -0.01459
O16 0.02906 0.01534 0.01459
O17 -0.07812 -0.02627 0.01527
O18 0.07812 -0.02627 -0.01527
O19 -0.07188 -0.02107 0.01357
O20 0.07188 -0.02107 -0.01357
O21 -0.00619 0.43048 0.01857
O22 0.03379 -0.38339 -0.02354
O23 -0.03379 -0.38339 0.02354
O24 0.00619 0.43048 -0.01857
O25 -0.00918 0.41254 0.00712
O26 0.03016 -0.39195 -0.03366
O27 -0.03016 -0.39195 0.03366
O28 0.00918 0.41254 -0.00712
O29 -0.00542 -0.00672 -0.00177
O30 0.00756 0.00527 -0.00630
O31 0.00542 -0.00672 0.00177
O32 -0.00756 0.00527 0.00630
Se1 0.09740 -0.35909 -0.06640
Se2 0.02134 0.35120 0.07048
Se3 -0.00344 0.36549 -0.05987
Se4 -0.11542 -0.37583 0.05181
Se5 -0.02134 0.35120 -0.07048
Se6 -0.09740 -0.35909 0.06640
Se7 0.11542 -0.37583 -0.05181
Se8 0.00344 0.36549 0.05987
Ba1 -0.01992 -0.00774 0.04322
Ba2 0.01992 -0.00774 -0.04322
Ba3 -0.01422 -0.01164 0.01809
Ba4 0.01422 -0.01164 -0.01809
Ba5 -0.00224 -0.02740 0.00153
Ba6 0.00224 -0.02740 -0.00153
Ba7 0.02336 -0.00599 -0.02201
Ba8 -0.02336 -0.00599 0.02201
Ba9 0.02674 -0.01114 0.00157
Ba10 -0.02674 -0.01114 -0.00157
Eu1 0.00238 0.01099 -0.00745
Eu2 -0.00238 0.01099 0.00745
Eu3 0.00343 -0.02196 -0.00592
Eu4 -0.00343 -0.02196 0.00592

strain yy -1%
stress -0.7512 -2.3672 -0.5101 0.0000 0.0016 0.0000
ε∞ 3.396611 3.440139 3.178224 0.000000 0.082771 0.000000
O1 0.02276 -0.02117 0.00485
O2 0.02010 0.00309 0.01468
O3 -0.02010 0.00309 -0.01468
O4 -0.02276 -0.02117 -0.00485
O5 0.00128 0.00963 0.04410
O6 0.01032 -0.01624 -0.03851
O7 -0.01480 -0.01688 0.03514
O8 0.00102 0.00048 -0.03919
O9 -0.01032 -0.01624 0.03851
O10 -0.00128 0.00963 -0.04410
O11 -0.00102 0.00048 0.03919
O12 0.01480 -0.01688 -0.03514
O13 0.03589 -0.02105 0.01746
O14 -0.03589 -0.02105 -0.01746
O15 0.02864 -0.01538 0.01658
O16 -0.02864 -0.01538 -0.01658
O17 0.07639 0.02661 -0.01885
O18 -0.07639 0.02661 0.01885
O19 0.06926 0.02045 -0.01683
O20 -0.06926 0.02045 0.01683
O21 0.00295 -0.47884 -0.01866
O22 -0.04057 0.42773 0.02254
O23 0.04057 0.42773 -0.02254
O24 -0.00295 -0.47884 0.01866
O25 0.00875 -0.45950 -0.00548
O26 -0.03549 0.43598 0.03563
O27 0.03549 0.43598 -0.03563
O28 -0.00875 -0.45950 0.00548
O29 0.00699 0.00734 0.00209
O30 -0.00769 -0.00623 0.00793
O31 -0.00699 0.00734 -0.00209
O32 0.00769 -0.00623 -0.00793
Se1 -0.09778 0.40229 0.07177
Se2 -0.02616 -0.39393 -0.07489
Se3 0.00880 -0.40622 0.05920
Se4 0.11855 0.42086 -0.05590
Se5 0.02616 -0.39393 0.07489
Se6 0.09778 0.40229 -0.07177
Se7 -0.11855 0.42086 0.05590
Se8 -0.00880 -0.40622 -0.05920
Ba1 0.02137 0.00807 -0.04506
Ba2 -0.02137 0.00807 0.04506
Ba3 0.01530 0.01214 -0.01888
Ba4 -0.01530 0.01214 0.01888
Ba5 0.00117 0.02833 -0.00358
Ba6 -0.00117 0.02833 0.00358
Ba7 -0.02467 0.00763 0.02480
Ba8 0.02467 0.00763 -0.02480
Ba9 -0.02795 0.01154 -0.00231
Ba10 0.02795 0.01154 0.00231
Eu1 0.00028 -0.01071 0.00453
Eu2 -0.00028 -0.01071 -0.00453
Eu3 -0.00370 0.02397 0.00641
Eu4 0.00370 0.02397 -0.00641

strain zz +1%
stress 0.5040 0.4847 1.7268 0.0000 0.1103 0.0000
ε∞ 3.382748 3.421162 3.160944 0.000000 0.085460 0.000000
O1 0.02379 -0.00894 -0.00258
O2 0.01584 0.00291 0.00741
O3 -0.01584 0.00291 -0.00741
O4 -0.02379 -0.00894 0.00258
O5 -0.00776 -0.07028 -0.23354
O6 0.11905 0.06641 0.16324
O7 -0.10791 0.05350 -0.18117
O8 0.01620 -0.05856 0.24688
O9 -0.11905 0.06641 -0.16324
O10 0.00776 -0.07028 0.23354
O11 -0.01620 -0.05856 -0.24688
O12 0.10791 0.05350 0.18117
O13 -0.02843 0.00052 0.01134
O14 0.02843 0.00052 -0.01134
O15 -0.03097 -0.00109 0.02316
O16 0.03097 -0.00109 -0.02316
O17 -0.03806 -0.00044 0.01665
O18 0.03806 -0.00044 -0.01665
O19 -0.04186 -0.00610 0.01607
O20 0.04186 -0.00610 -0.01607
O21 -0.00480 0.03923 -0.01290
O22 -0.01970 -0.02653 0.02246
O23 0.01970 -0.02653 -0.02246
O24 0.00480 0.03923 0.01290
O25 0.00136 0.03980 -0.00711
O26 -0.02052 -0.02971 0.02212
O27 0.02052 -0.02971 -0.02212
O28 -0.00136 0.03980 0.00711
O29 0.00423 -0.02114 -0.00334
O30 0.00030 0.02213 0.00934
O31 -0.00423 -0.02114 0.00334
O32 -0.00030 0.02213 -0.00934
Se1 0.05202 0.02245 -0.37342
Se2 0.07136 -0.02020 0.35571
Se3 -0.07219 -0.01187 -0.36194
Se4 -0.04413 0.01717 0.37448
Se5 -0.07136 -0.02020 -0.35571
Se6 -0.05202 0.02245 0.37342
Se7 0.04413 0.01717 -0.37448
Se8 0.07219 -0.01187 0.36194
Ba1 -0.00294 0.00384 -0.06439
Ba2 0.00294 0.00384 0.06439
Ba3 0.00363 -0.00551 -0.06780
Ba4 -0.00363 -0.00551 0.06780
Ba5 -0.00292 -0.02518 -0.00517
Ba6 0.00292 -0.02518 0.00517
Ba7 0.00819 0.00090 -0.03428
Ba8 -0.00819 0.00090 0.03428
Ba9 0.00178 -0.00158 -0.02976
Ba10 -0.00178 -0.00158 0.02976
Eu1 -0.00771 -0.00652 -0.00391
Eu2 0.00771 -0.00652 0.00391
Eu3 0.00237 0.02480 0.00780
Eu4 -0.00237 0.02480 -0.00780

strain zz -1%
stress -0.5428 -0.5010 -1.8886 0.0000 -0.1235 0.0000
ε∞ 3.406149 3.443962 3.174645 0.000000 0.080437 0.000000
O1 -0.02834 0.00978 0.00213
O2 -0.01781 -0.00471 -0.00740
O3 0.01781 -0.00471 0.00740
O4 0.02834 0.00978 -0.00213
O5 0.01037 0.08314 0.25844
O6 -0.13221 -0.07250 -0.17198
O7 0.12269 -0.06102 0.19716
O8 -0.01914 0.06926 -0.27334
O9 0.13221 -0.07250 0.17198
O10 -0.01037 0.08314 -0.25844
O11 0.01914 0.06926 0.27334
O12 -0.12269 -0.06102 -0.19716
O13 0.02975 -0.00156 -0.01117
O14 -0.02975 -0.00156 0.01117
O15 0.03189 0.00143 -0.02526
O16 -0.03189 0.00143 0.02526
O17 0.03675 -0.00038 -0.01696
O18 -0.03675 -0.00038 0.01696
O19 0.04011 0.00523 -0.01624
O20 -0.04011 0.00523 0.01624
O21 0.00610 -0.03849 0.01215
O22 0.02195 0.02578 -0.02445
O23 -0.02195 0.02578 0.02445
O24 -0.00610 -0.03849 -0.01215
O25 0.00053 -0.03876 0.00608
O26 0.02262 0.02793 -0.02250
O27 -0.02262 0.02793 0.02250
O28 -0.00053 -0.03876 -0.00608
O29 -0.00352 0.02347 0.00465
O30 0.00037 -0.02486 -0.00812
O31 0.00352 0.02347 -0.00465
O32 -0.00037 -0.02486 0.00812
Se1 -0.04906 -0.03360 0.41531
Se2 -0.08236 0.02597 -0.38298
Se3 0.08561 0.02042 0.38871
Se4 0.04148 -0.02732 -0.41821
Se5 0.08236 0.02597 0.38298
Se6 0.04906 -0.03360 -0.41531
Se7 -0.04148 -0.02732 0.41821
Se8 -0.08561 0.02042 -0.38871
Ba1 0.00267 -0.00411 0.07129
Ba2 -0.00267 -0.00411 -0.07129
Ba3 -0.00450 0.00549 0.07397
Ba4 0.00450 0.00549 -0.07397
Ba5 0.00180 0.02741 0.00358
Ba6 -0.00180 0.02741 -0.00358
Ba7 -0.00721 0.00075 0.03752
Ba8 0.00721 0.00075 -0.03752
Ba9 -0.00026 0.00169 0.03076
Ba10 0.00026 0.00169 -0.03076
Eu1 0.01144 0.00869 0.00134
Eu2 -0.01144 0.00869 -0.00134
Eu3 -0.00253 -0.02910 -0.00846
Eu4 0.00253 -0.02910 0.00846

strain yz +2%
stress -0.0178 -0.0187 -0.0152 0.9799 -0.0025 0.0291
ε∞ 3.394625 3.432866 3.167603 0.007297 0.082940 0.001633
O1 -0.00772 0.00066 -0.02869
O2 0.00261 -0.01983 0.01124
O3 0.00218 0.01758 0.01079
O4 -0.00617 0.00087 -0.02767
O5 -0.01316 -0.13160 -0.13930
O6 0.05200 0.10999 0.14294
O7 0.03180 -0.10515 0.11615
O8 -0.00357 0.12911 -0.11825
O9 0.05300 -0.11194 0.14821
O10 -0.01473 0.13771 -0.14775
O11 -0.00213 -0.12343 -0.11203
O12 0.02976 0.10037 0.10817
O13 -0.03682 -0.02077 0.00425
O14 -0.03544 0.02020 -0.00068
O15 -0.02051 -0.01552 -0.00235
O16 -0.01864 0.01514 -0.00459
O17 -0.03029 0.02219 -0.00545
O18 -0.02580 -0.02516 -0.00029
O19 -0.03533 0.02718 -0.01074
O20 -0.03021 -0.02979 -0.00566
O21 0.02483 0.02389 0.09352
O22 0.01047 -0.08305 -0.07413
O23 0.00654 0.08380 -0.07441
O24 0.02457 -0.02395 0.10140
O25 0.02172 -0.00707 0.09153
O26 0.00586 -0.10087 -0.08074
O27 0.00226 0.10035 -0.08304
O28 0.02040 0.00552 0.09927
O29 -0.01101 0.00538 -0.02742
O30 0.00843 -0.00264 0.02938
O31 -0.01377 0.00275 -0.02802
O32 0.00925 -0.00546 0.02954
Se1 0.01347 -0.17461 0.04766
Se2 -0.04048 0.14188 -0.04108
Se3 -0.00110 -0.11426 -0.02108
Se4 0.00704 0.13406 0.02587
Se5 -0.03970 -0.13875 -0.03621
Se6 0.01153 0.16928 0.04348
Se7 0.00725 -0.14091 0.02920
Se8 -0.00210 0.12105 -0.02100
Ba1 0.00950 0.06869 0.01109
Ba2 0.00583 -0.07028 0.01184
Ba3 0.01439 -0.00406 0.00435
Ba4 0.01133 0.00486 -0.00421
Ba5 0.00409 0.00181 -0.04873
Ba6 0.00536 -0.00046 -0.04659
Ba7 -0.00475 -0.07938 0.00631
Ba8 -0.00539 0.08192 -0.00304
Ba9 -0.00102 -0.00900 -0.00409
Ba10 -0.00266 0.01194 -0.00285
Eu1 -0.01345 -0.00462 0.00175
Eu2 -0.01626 0.00624 0.00491
Eu3 0.01829 -0.00535 0.01380
Eu4 0.01847 0.00351 0.01347

strain yz -2%
stress -0.0178 -0.0187 -0.0152 -0.9798 -0.0025 -0.0291
ε∞ 3.394625 3.432866 3.167603 -0.007297 0.082940 -0.001633
O1 0.00617 0.00088 0.02767
O2 -0.00218 0.01759 -0.01079
O3 -0.00261 -0.01984 -0.01124
O4 0.00772 0.00065 0.02869
O5 0.01473 0.13771 0.14775
O6 -0.05300 -0.11194 -0.14821
O7 -0.02976 0.10037 -0.10817
O8 0.00213 -0.12343 0.11204
O9 -0.05200 0.10999 -0.14294
O10 0.01316 -0.13160 0.13930
O11 0.00357 0.12911 0.11825
O12 -0.03180 -0.10515 -0.11615
O13 0.03544 0.02020 0.00068
O14 0.03682 -0.02077 -0.00425
O15 0.01863 0.01514 0.00459
O16 0.02051 -0.01552 0.00235
O17 0.02580 -0.02516 0.00029
O18 0.03030 0.02219 0.00545
O19 0.03021 -0.02979 0.00566
O20 0.03533 0.02718 0.01074
O21 -0.02457 -0.02395 -0.10140
O22 -0.00654 0.08380 0.07441
O23 -0.01047 -0.08305 0.07413
O24 -0.02483 0.02389 -0.09352
O25 -0.02040 0.00552 -0.09927
O26 -0.00226 0.10035 0.08304
O27 -0.00586 -0.10087 0.08074
O28 -0.02172 -0.00706 -0.09153
O29 0.01375 0.00276 0.02801
O30 -0.00923 -0.00546 -0.02953
O31 0.01100 0.00538 0.02741
O32 -0.00842 -0.00264 -0.02937
Se1 -0.01153 0.16927 -0.04348
Se2 0.03970 -0.13875 0.03621
Se3 0.00211 0.12105 0.02100
Se4 -0.00725 -0.14091 -0.02920
Se5 0.04048 0.14188 0.04108
Se6 -0.01347 -0.17461 -0.04766
Se7 -0.00704 0.13406 -0.02587
Se8 0.00110 -0.11426 0.02108
Ba1 -0.00583 -0.07028 -0.01184
Ba2 -0.00950 0.06869 -0.01109
Ba3 -0.01133 0.00486 0.00421
Ba4 -0.01439 -0.00406 -0.00435
Ba5 -0.00536 -0.00046 0.04659
Ba6 -0.00409 0.00181 0.04873
Ba7 0.00539 0.08192 0.00305
Ba8 0.00475 -0.07938 -0.00631
Ba9 0.00266 0.01195 0.00286
Ba10 0.00102 -0.00900 0.00409
Eu1 0.01626 0.00624 -0.00491
Eu2 0.01345 -0.00462 -0.00175
Eu3 -0.01847 0.00351 -0.01346
Eu4 -0.01829 -0.00535 -0.01380

strain xz +2%
stress 0.0732 -0.0213 0.2042 0.0000 1.0410 0.0000
ε∞ 3.393255 3.433367 3.173990 0.000000 0.091795 0.000000
O1 0.00354 -0.00462 0.03974
O2 -0.00214 -0.00396 0.03271
O3 0.00214 -0.00396 -0.03271
O4 -0.00354 -0.00462 -0.03974
O5 -0.06239 0.00383 -0.01981
O6 0.19226 0.04810 0.23684
O7 -0.18250 0.04293 -0.23284
O8 0.06524 0.00023 0.03697
O9 -0.19226 0.04810 -0.23684
O10 0.06239 0.00383 0.01981
O11 -0.06524 0.00023 -0.03697
O12 0.18250 0.04293 0.23284
O13 0.12998 -0.02590 -0.06879
O14 -0.12998 -0.02590 0.06879
O15 0.16949 -0.02868 -0.07349
O16 -0.16949 -0.02868 0.07349
O17 -0.18136 -0.02196 -0.08920
O18 0.18136 -0.02196 0.08920
O19 -0.20792 -0.02473 -0.09887
O20 0.20792 -0.02473 0.09887
O21 -0.01622 0.02682 -0.00055
O22 0.03008 -0.00420 -0.03501
O23 -0.03008 -0.00420 0.03501
O24 0.01622 0.02682 0.00055
O25 0.00540 0.03475 0.00365
O26 0.03173 0.00244 -0.03768
O27 -0.03173 0.00244 0.03768
O28 -0.00540 0.03475 -0.00365
O29 0.03070 -0.00561 -0.00836
O30 -0.02439 0.00629 0.01860
O31 -0.03070 -0.00561 0.00836
O32 0.02439 0.00629 -0.01860
Se1 0.07444 -0.01791 0.13902
Se2 0.42371 -0.03739 0.13137
Se3 -0.38743 -0.02613 -0.14124
Se4 -0.03934 -0.01315 -0.11937
Se5 -0.42371 -0.03739 -0.13137
Se6 -0.07444 -0.01791 -0.13902
Se7 0.03934 -0.01315 0.11937
Se8 0.38743 -0.02613 0.14124
Ba1 -0.05293 0.01124 -0.02868
Ba2 0.05293 0.01124 0.02868
Ba3 0.01917 0.01121 -0.01420
Ba4 -0.01917 0.01121 0.01420
Ba5 -0.01456 0.03279 -0.00368
Ba6 0.01456 0.03279 0.00368
Ba7 0.00767 -0.00674 0.01470
Ba8 -0.00767 -0.00674 -0.01470
Ba9 -0.02933 -0.00431 0.00072
Ba10 0.02933 -0.00431 -0.00072
Eu1 -0.00957 -0.00834 -0.01381
Eu2 0.00957 -0.00834 0.01381
Eu3 -0.01067 0.01302 0.00153
Eu4 0.01067 0.01302 -0.00153

strain xz -2%
stress -0.1407 -0.0054 -0.2634 0.0000 -1.0545 0.0000
ε∞ 3.396833 3.431756 3.161979 0.000000 0.074125 0.000000
O1 -0.01188 0.00566 -0.04128
O2 -0.00485 0.00260 -0.03387
O3 0.00485 0.00260 0.03387
O4 0.01188 0.00566 0.04128
O5 0.06784 -0.00378 0.02233
O6 -0.20042 -0.05306 -0.25521
O7 0.19094 -0.04918 0.25401
O8 -0.06952 -0.00069 -0.03907
O9 0.20042 -0.05306 0.25521
O10 -0.06784 -0.00378 -0.02233
O11 0.06952 -0.00069 0.03907
O12 -0.19094 -0.04918 -0.25401
O13 -0.11852 0.02492 0.07133
O14 0.11852 0.02492 -0.07133
O15 -0.15493 0.02848 0.07156
O16 0.15493 0.02848 -0.07156
O17 0.18509 0.02324 0.09332
O18 -0.18509 0.02324 -0.09332
O19 0.21423 0.02596 0.10362
O20 -0.21423 0.02596 -0.10362
O21 0.02046 -0.02500 -0.00141
O22 -0.02469 0.00170 0.03304
O23 0.02469 0.00170 -0.03304
O24 -0.02046 -0.02500 0.00141
O25 -0.00145 -0.03229 -0.00748
O26 -0.02601 -0.00577 0.03797
O27 0.02601 -0.00577 -0.03797
O28 0.00145 -0.03229 0.00748
O29 -0.03013 0.00525 0.00778
O30 0.02443 -0.00645 -0.01703
O31 0.03013 0.00525 -0.00778
O32 -0.02443 -0.00645 0.01703
Se1 -0.07886 0.01681 -0.14030
Se2 -0.41965 0.04135 -0.15445
Se3 0.38773 0.03241 0.15724
Se4 0.04197 0.01185 0.11955
Se5 0.41965 0.04135 0.15445
Se6 0.07886 0.01681 0.14030
Se7 -0.04197 0.01185 -0.11955
Se8 -0.38773 0.03241 -0.15724
Ba1 0.05484 -0.01141 0.03579
Ba2 -0.05484 -0.01141 -0.03579
Ba3 -0.02199 -0.01201 0.01249
Ba4 0.02199 -0.01201 -0.01249
Ba5 0.01479 -0.03093 0.00313
Ba6 -0.01479 -0.03093 -0.00313
Ba7 -0.00811 0.00932 -0.01612
Ba8 0.00811 0.00932 0.01612
Ba9 0.03146 0.00447 0.00318
Ba10 -0.03146 0.00447 -0.00318
Eu1 0.01305 0.00966 0.01016
Eu2 -0.01305 0.00966 -0.01016
Eu3 0.01002 -0.01310 -0.00085
Eu4 -0.01002 -0.01310 0.00085

strain xy +2%
stress -0.0128 -0.0174 -0.0214 0.0292 -0.0026 1.2027
ε∞ 3.394919 3.432830 3.167701 0.000532 0.082950 0.010026
O1 0.00869 -0.00689 0.00535
O2 -0.00509 -0.00193 -0.00288
O3 -0.01054 0.00045 -0.00367
O4 0.00641 0.00718 0.00623
O5 0.02121 -0.01185 -0.01101
O6 0.04705 0.01692 0.04376
O7 0.02799 0.00200 0.03743
O8 0.03438 0.00759 -0.00583
O9 0.03815 -0.01224 0.04284
O10 0.01864 0.00827 -0.01017
O11 0.03622 -0.01206 -0.00695
O12 0.03553 -0.00236 0.03526
O13 0.12059 -0.09738 -0.03435
O14 0.11717 0.09393 -0.03442
O15 0.08780 -0.08509 -0.03088
O16 0.08621 0.08333 -0.02996
O17 -0.16122 -0.15684 -0.02625
O18 -0.16708 0.15957 -0.02709
O19 -0.14061 -0.14116 -0.03160
O20 -0.14278 0.14270 -0.03267
O21 0.09949 -0.00710 0.02269
O22 -0.13816 0.12784 -0.00218
O23 -0.13580 -0.12388 -0.00170
O24 0.09485 0.00709 0.02197
O25 0.09508 -0.03578 0.02755
O26 -0.12950 0.10103 0.00018
O27 -0.12723 -0.10025 -0.00122
O28 0.08945 0.03658 0.02685
O29 0.04167 0.00196 0.00040
O30 -0.03459 -0.00370 0.00560
O31 0.03859 -0.00007 0.00027
O32 -0.03484 0.00164 0.00361
Se1 0.04506 0.17010 0.00841
Se2 0.01275 0.09911 -0.03226
Se3 -0.00321 -0.05347 -0.00347
Se4 0.06982 -0.22277 0.00362
Se5 0.01564 -0.09928 -0.02737
Se6 0.04677 -0.17577 0.00664
Se7 0.06425 0.21630 0.00547
Se8 -0.00689 0.05821 -0.00479
Ba1 -0.01668 -0.02035 -0.00301
Ba2 -0.01389 0.02253 -0.00471
Ba3 -0.01985 -0.00789 0.00342
Ba4 -0.01620 0.00985 0.00207
Ba5 0.00106 0.00178 0.02883
Ba6 0.00184 -0.00263 0.03037
Ba7 -0.02515 0.04002 -0.00609
Ba8 -0.02477 -0.03693 -0.00812
Ba9 -0.03180 0.05174 0.00010
Ba10 -0.03128 -0.04996 0.00208
Eu1 0.00689 -0.00008 -0.00055
Eu2 0.00320 0.00060 0.00293
Eu3 0.00267 0.00500 0.00454
Eu4 0.00205 -0.00561 0.00476

strain xy -2%
stress -0.0127 -0.0174 -0.0214 -0.0292 -0.0026 -1.2027
ε∞ 3.394919 3.432830 3.167701 -0.000532 0.082950 -0.010026
O1 -0.00641 0.00714 -0.00623
O2 0.01055 0.00037 0.00368
O3 0.00508 -0.00185 0.00286
O4 -0.00869 -0.00685 -0.00535
O5 -0.01864 0.00827 0.01017
O6 -0.03815 -0.01224 -0.04283
O7 -0.03554 -0.00236 -0.03527
O8 -0.03622 -0.01206 0.00695
O9 -0.04705 0.01692 -0.04376
O10 -0.02121 -0.01185 0.01101
O11 -0.03438 0.00759 0.00583
O12 -0.02798 0.00200 -0.03743
O13 -0.11717 0.09393 0.03442
O14 -0.12059 -0.09738 0.03435
O15 -0.08621 0.08333 0.02996
O16 -0.08780 -0.08509 0.03089
O17 0.16708 0.15957 0.02709
O18 0.16122 -0.15684 0.02625
O19 0.14278 0.14270 0.03267
O20 0.14061 -0.14116 0.03160
O21 -0.09485 0.00709 -0.02197
O22 0.13580 -0.12388 0.00170
O23 0.13816 0.12784 0.00218
O24 -0.09949 -0.00710 -0.02269
O25 -0.08944 0.03658 -0.02685
O26 0.12723 -0.10025 0.00122
O27 0.12950 0.10103 -0.00018
O28 -0.09508 -0.03578 -0.02755
O29 -0.03851 -0.00002 -0.00029
O30 0.03477 0.00159 -0.00361
O31 -0.04160 0.00195 -0.00040
O32 0.03452 -0.00369 -0.00560
Se1 -0.04677 -0.17577 -0.00664
Se2 -0.01563 -0.09928 0.02737
Se3 0.00689 0.05821 0.00479
Se4 -0.06425 0.21630 -0.00546
Se5 -0.01275 0.09911 0.03226
Se6 -0.04506 0.17010 -0.00841
Se7 -0.06982 -0.22277 -0.00362
Se8 0.00321 -0.05347 0.00348
Ba1 0.01388 0.02253 0.00471
Ba2 0.01668 -0.02035 0.00302
Ba3 0.01620 0.00986 -0.00206
Ba4 0.01985 -0.00790 -0.00342
Ba5 -0.00184 -0.00263 -0.03037
Ba6 -0.00106 0.00178 -0.02883
Ba7 0.02477 -0.03694 0.00812
Ba8 0.02515 0.04003 0.00608
Ba9 0.03128 -0.04995 -0.00208
Ba10 0.03180 0.05174 -0.00009
Eu1 -0.00321 0.00059 -0.00292
Eu2 -0.00690 -0.00008 0.00056
Eu3 -0.00205 -0.00561 -0.00476
Eu4 -0.00267 0.00500 -0.00454
```

For the strain xx, ε∞ xx has the slope (3.387464 − 3.401854)/0.02 = -0.7195. The slope of the inverse is −ε∞⁻¹ (slope) ε∞⁻¹. Here and for the indices, ε∞ is the unstrained one of the permittivity's run, from a mesh of 2×2×2, whose xx, yy, zz, yz, xz and xy are 3.3942, 3.4323, 3.1673, 0.0000, 0.0829, 0.0000. With the light's pairs xx, yy, zz, yz, xz and xy as rows and the strains as columns, and averaged over the symmetry, p with the atoms held is:

```
 0.063   0.019   0.103   0.000   0.010   0.000
 0.021   0.062   0.097   0.000  -0.003   0.000
 0.112   0.107   0.070   0.000  -0.028   0.000
 0.000   0.000   0.000  -0.033   0.000  -0.001
-0.010  -0.004  -0.028   0.000  -0.041   0.000
 0.000   0.000   0.000  -0.006   0.000  -0.043
```

The strain's forces shift the atoms by the inverse of the force constants times those forces, and the Raman tensors turn the shifts into a further change of ε∞, 4π/V times their product. That adds:

```
 0.183   0.103   0.131   0.000  -0.001   0.000
 0.080   0.175   0.088   0.000   0.002   0.000
 0.097   0.147   0.260   0.000   0.030   0.000
 0.000   0.000   0.000   0.017   0.000  -0.001
 0.014   0.005   0.018   0.000   0.010   0.000
 0.000   0.000   0.000   0.005   0.000   0.016
```

So the whole tensor is:

```
 0.246   0.122   0.234   0.000   0.009   0.000
 0.101   0.238   0.184   0.000  -0.001   0.000
 0.209   0.254   0.330   0.000   0.002   0.000
 0.000   0.000   0.000  -0.016   0.000  -0.002
 0.004   0.001  -0.010   0.000  -0.031   0.000
 0.000   0.000   0.000  -0.001   0.000  -0.027
```

The strain zz was repeated from a mesh of 3×3×2, which returned these values of ε∞ for its two senses:

```
3.392069 3.426878 3.161683 0.000000 0.085631 0.000000
3.415374 3.449615 3.175456 0.000000 0.080616 0.000000
```

Its largest entry is p₃₃ = 0.330. The entries with the atoms held miss the crystal's symmetry by up to 0.0000, the tests of the frequencies move the ions' part by up to 0.0002, and an error of 1% in every Raman tensor, half of the largest change that the finer mesh made in a tensor's square, by up to 0.0024. That repeat moves its column by up to 0.0004. In quadrature, and rounded up, that is ±0.003. The cutoff and the size of the strains weren't tested.

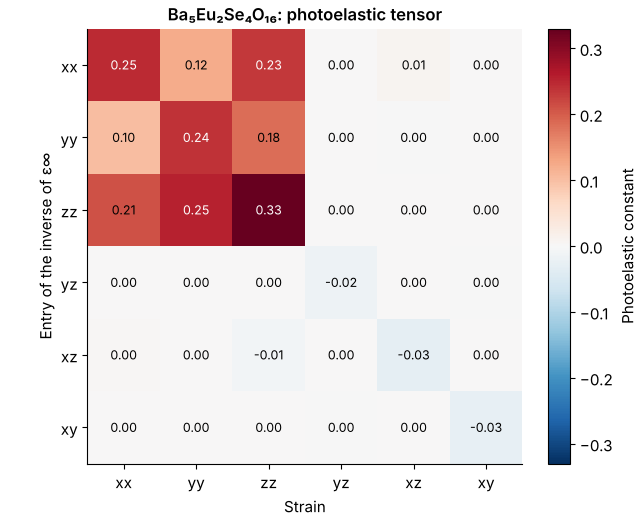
The photoelastic constants of polymorph S1 of Ba5Eu2Se4O16, with the atoms free: the change of each entry of the inverse of ε∞ for each strain.

The same stresses and forces give the elastic constants in GPa, with the atoms free:

```
108.3   45.8   26.8    0.0    4.1    0.0
 45.8  103.4   21.4    0.0   -1.0    0.0
 26.8   21.4   59.7    0.0    3.8    0.0
  0.0    0.0    0.0   21.7    0.0    3.9
  4.1   -1.0    3.8    0.0   24.4    0.0
  0.0    0.0    0.0    3.9    0.0   38.2
```

Their inverse gives the strains for a pressure of 1 GPa as -0.3832, -0.5190, -1.3334, 0.0000, 0.2502, 0.0000%. Through p, ε∞ then changes by 0.05387, 0.04811 and 0.06534 along x, y and z, and over 2n that is 0.01462, 0.01298 and 0.01836 in the index for each GPa.

Sound bends light in proportion to n⁶p²/ρv³. The density ρ is 5488 kg/m³, and the speed v of a compression along each axis, taken as √(C/ρ) with that axis's own constant, is 4441, 4340 and 3297 m/s. With the light's polarisation as rows and the sound's direction as columns, the figures in 10⁻¹⁵ s³/kg are:

```
 4.92   1.30  10.89
 0.87   5.09   6.99
 2.89   4.55  17.59
```

That leaves out the coupling to shear waves along an axis of low symmetry.

The error bars are numerical, and rounded up. They leave out the functional's own error, which is usually the larger, and all effects of temperature.

```
Our DFT code, r²SCAN+rVV10+U with spin, the stress and forces of a strained cell: 54 atoms (P2_1 at rest), 4×4×3 k-points, 500 eV, 84 s (median of 12 runs) on one NVIDIA GB200 GPU
Our DFT code, HSE06 with spin, ε∞ of a strained cell: 54 atoms (P2_1 at rest), 2×2×2 k-points, 500 eV, 8.8 min (median of 12 runs) on one NVIDIA GB200 GPU
Our DFT code, HSE06 with spin, ε∞ of a strained cell, from a finer mesh: 54 atoms (P2_1 at rest), 3×3×2 k-points, 500 eV, 22.7 min (median of 2 runs) on one NVIDIA GB200 GPU
```
